# Infrared spectrum and reflectivity: Zn5SbSe4SCl3, polymorph F3

The nominal charges in Zn5SbSe4SCl3 are Zn +2, Sb +3, Se -2, S -2 and Cl -1.

Polymorph F3 of Zn5SbSe4SCl3 has several orderings, and each that is calculated stands for those nearest to it. At 300 K, ordering F3-1 (Pm) stands for 54% and ordering F3-2 (P1) stands for 38% of the polymorph. Orderings that stand for the other 7% weren't taken further.

## Ordering F3-1 (Pm)

### The lines

A vibration absorbs infrared light if it moves charge. Its dipole p is the sum over the atoms of the Born charge times the mass-weighted eigenvector over the root of the mass. The modes are from r²SCAN+rVV10 and the Born charges from r²SCAN, both in our DFT code. A line's strength, averaged over directions, is 974.88 |p|² in km/mol of cells, with p in e/√amu. For the strongest, at 166 cm⁻¹ (A″), that is 974.88 × 0.35880 = 349.8 km/mol, and the cell holds one formula unit.

| cm⁻¹ | µm | Symmetry | Strength (km/mol per formula unit) | Share of all (%) | Share along x, y, z (%) | Kinetic energy and motion |
| --- | --- | --- | --- | --- | --- | --- |
| 28.7 | 348.5 | A′ (⊥ b) | 1.53 | 0.1 | 0 62 38 | Zn 37%, Se 33%, Sb 15% |
| 31.2 | 321.0 | A″ (∥ b) | 7.36 | 0.3 | 100 0 0 | Zn 33%, Se 30%, Sb 24% |
| 48.2 | 207.5 | A″ (∥ b) | 26.1 | 1.0 | 100 0 0 | Cl 60%, Se 18%, Zn 17% |
| 53.7 | 186.2 | A′ (⊥ b) | 0.806 | 0.0 | 0 7 93 | Zn 49%, Se 31%, Cl 16% |
| 55.5 | 180.3 | A″ (∥ b) | 0.454 | 0.0 | 100 0 0 | Zn 55%, Se 22%, Cl 20% |
| 57.1 | 175.2 | A′ (⊥ b) | 1.12 | 0.0 | 0 14 86 | Se 29%, Zn 26%, Sb 23% |
| 62.3 | 160.4 | A′ (⊥ b) | 1.98 | 0.1 | 0 36 64 | Zn 36%, Se 25%, Cl 21% |
| 63.6 | 157.3 | A″ (∥ b) | 10.1 | 0.4 | 100 0 0 | Cl 39%, Zn 34% |
| 70.3 | 142.1 | A″ (∥ b) | 8.83 | 0.4 | 100 0 0 | Zn 42%, Cl 38% |
| 74.9 | 133.4 | A″ (∥ b) | 4.21 | 0.2 | 100 0 0 | Zn 44%, Se 38%, Sb 18% |
| 77.5 | 129.0 | A′ (⊥ b) | 4.62 | 0.2 | 0 60 40 | Zn 51%, Se 23%, Cl 19% |
| 81.2 | 123.2 | A″ (∥ b) | 7.87 | 0.3 | 100 0 0 | Cl 47%, Zn 46% |
| 84.2 | 118.7 | A′ (⊥ b) | 22.1 | 0.9 | 0 91 9 | Zn 45%, Se 35%, Cl 16% |
| 85.8 | 116.6 | A′ (⊥ b) | 2.17 | 0.1 | 0 61 39 | Se 54%, Sb 31% |
| 104.2 | 96.0 | A′ (⊥ b) | 12.1 | 0.5 | 0 31 69 | Zn 46%, Cl 39% |
| 109.4 | 91.4 | A′ (⊥ b) | 18.0 | 0.7 | 0 95 5 | Zn 50%, Cl 31%, Se 16% |
| 123.3 | 81.1 | A′ (⊥ b) | 3.06 | 0.1 | 0 43 57 | Zn 61%, Cl 33% |
| 151.1 | 66.2 | A′ (⊥ b) | 17.7 | 0.7 | 0 93 7 | Se 59%, Zn 31% |
| 166.2 | 60.2 | A″ (∥ b) | 350 | 13.9 | 100 0 0 | Se 68%, Sb 29% |
| 178.7 | 56.0 | A′ (⊥ b) | 0.236 | 0.0 | 0 88 12 | Zn 52%, Se 41% |
| 186.3 | 53.7 | A′ (⊥ b) | 136 | 5.4 | 0 96 4 | Zn 57%, Se 39% |
| 195.7 | 51.1 | A″ (∥ b) | 68.5 | 2.7 | 100 0 0 | Se 54%, Zn 45% |
| 199.1 | 50.2 | A′ (⊥ b) | 11.4 | 0.5 | 0 0 100 | Se 47%, Zn 41% |
| 208.5 | 48.0 | A′ (⊥ b) | 228 | 9.1 | 0 99 1 | Se 46%, Zn 43% |
| 213.3 | 46.9 | A′ (⊥ b) | 80.0 | 3.2 | 0 42 58 | Se 57%, Sb 27% |
| 216.1 | 46.3 | A″ (∥ b) | 123 | 4.9 | 100 0 0 | Se 52%, Zn 48% |
| 220.2 | 45.4 | A′ (⊥ b) | 150 | 6.0 | 0 8 92 | Se 45%, Zn 39% |
| 228.8 | 43.7 | A″ (∥ b) | 128 | 5.1 | 100 0 0 | Se 53%, Zn 47% |
| 233.4 | 42.8 | A′ (⊥ b) | 71.9 | 2.9 | 0 14 86 | Zn 41%, Cl 40%, Se 18% |
| 235.4 | 42.5 | A′ (⊥ b) | 71.0 | 2.8 | 0 2 98 | Cl 52%, Zn 32%, Se 15%; stretches Zn–Cl |
| 241.9 | 41.3 | A′ (⊥ b) | 14.0 | 0.6 | 0 74 26 | Se 49%, Zn 33% |
| 242.9 | 41.2 | A″ (∥ b) | 211 | 8.4 | 100 0 0 | Cl 71%, Zn 27%; stretches Zn–Cl |
| 250.0 | 40.0 | A′ (⊥ b) | 23.2 | 0.9 | 0 6 94 | Se 42%, Sb 25%, Zn 17% |
| 258.0 | 38.8 | A′ (⊥ b) | 103 | 4.1 | 0 98 2 | Cl 49%, Zn 35%; stretches Zn–Cl |
| 276.1 | 36.2 | A′ (⊥ b) | 141 | 5.6 | 0 41 59 | Cl 71%, Zn 23%; stretches Zn–Cl |
| 284.1 | 35.2 | A′ (⊥ b) | 185 | 7.4 | 0 53 47 | Cl 67%, Zn 28%; stretches Zn–Cl |
| 295.4 | 33.9 | A″ (∥ b) | 108 | 4.3 | 100 0 0 | S 74%, Zn 22%; stretches Zn–S |
| 305.6 | 32.7 | A′ (⊥ b) | 70.9 | 2.8 | 0 87 13 | S 74%; stretches Zn–S |
| 333.3 | 30.0 | A′ (⊥ b) | 89.4 | 3.6 | 0 36 64 | S 77%, Zn 17%; stretches Zn–S |

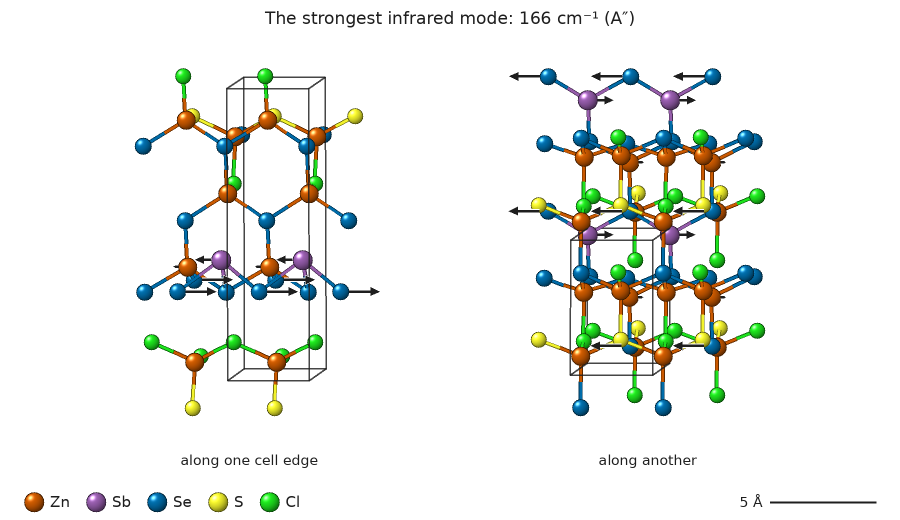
The strongest infrared mode of ordering F3-1 (Pm), at 166 cm⁻¹ (A″). Its kinetic energy and motion: Se 68%, Sb 29%. The arrows give the atoms' displacements, much enlarged and seen along two edges of the cell. Those under 15% of the largest are left out.

### The spectrum

A line's oscillator tensor is S(αβ) = 4π(e²/4πε₀) p(α) p(β)/V, with e²/4πε₀ = 14.400 eV Å and V = 343.21 Å³, times 521.47² to put it in cm⁻². With ε∞, from the permittivity's run, in the last row:

| cm⁻¹ | S xx | yy | zz | yz | xz | xy |
| --- | --- | --- | --- | --- | --- | --- |
| 28.7 | 0 | 140 | 86 | -110 | 0 | 0 |
| 31.2 | 1083 | 0 | 0 | 0 | 0 | 0 |
| 48.2 | 3838 | 0 | 0 | 0 | 0 | 0 |
| 53.7 | 0 | 9 | 110 | -31 | 0 | 0 |
| 55.5 | 67 | 0 | 0 | 0 | 0 | 0 |
| 57.1 | 0 | 24 | 141 | -58 | 0 | 0 |
| 62.3 | 0 | 104 | 188 | -140 | 0 | 0 |
| 63.6 | 1492 | 0 | 0 | 0 | 0 | 0 |
| 70.3 | 1298 | 0 | 0 | 0 | 0 | 0 |
| 74.9 | 619 | 0 | 0 | 0 | 0 | 0 |
| 77.5 | 0 | 410 | 269 | -332 | 0 | 0 |
| 81.2 | 1158 | 0 | 0 | 0 | 0 | 0 |
| 84.2 | 0 | 2966 | 289 | -925 | 0 | 0 |
| 85.8 | 0 | 195 | 125 | -156 | 0 | 0 |
| 104.2 | 0 | 558 | 1218 | -825 | 0 | 0 |
| 109.4 | 0 | 2503 | 142 | -596 | 0 | 0 |
| 123.3 | 0 | 192 | 258 | 222 | 0 | 0 |
| 151.1 | 0 | 2414 | 185 | -668 | 0 | 0 |
| 166.2 | 51442 | 0 | 0 | 0 | 7 | 2 |
| 178.7 | 0 | 31 | 4 | 11 | 0 | 0 |
| 186.3 | 0 | 19305 | 768 | -3849 | 0 | 0 |
| 195.7 | 10079 | 0 | 0 | 0 | 1 | 0 |
| 199.1 | 0 | 0 | 1682 | 11 | 0 | 0 |
| 208.5 | 0 | 33391 | 189 | 2513 | 0 | -2 |
| 213.3 | 0 | 4932 | 6830 | -5804 | -1 | 1 |
| 216.1 | 18076 | 0 | 0 | 0 | 2 | 1 |
| 220.2 | 0 | 1744 | 20293 | 5949 | -3 | -1 |
| 228.8 | 18764 | 0 | 0 | 0 | 2 | 1 |
| 233.4 | 0 | 1457 | 9113 | 3644 | -1 | -1 |
| 235.4 | 0 | 201 | 10241 | -1436 | -1 | 0 |
| 241.9 | 0 | 1515 | 540 | 905 | 0 | 0 |
| 242.9 | 31032 | 0 | 0 | 0 | 4 | 1 |
| 250.0 | 0 | 210 | 3206 | 821 | 0 | 0 |
| 258.0 | 0 | 14836 | 343 | -2254 | 0 | 0 |
| 276.1 | 0 | 8407 | 12339 | 10185 | -2 | -2 |
| 284.1 | 0 | 14328 | 12927 | -13609 | -1 | 1 |
| 295.4 | 15935 | 0 | 0 | 0 | 2 | 1 |
| 305.6 | 0 | 9040 | 1382 | 3535 | 0 | -1 |
| 333.3 | 0 | 4676 | 8479 | -6296 | -1 | 1 |
| ε∞ | 6.092 | 5.326 | 4.426 | -0.217 | 0.000 | 0.000 |

Each line is a damped oscillator, which adds S/(ω₀² − ω² − iγω) to ε∞. A harmonic calculation gives no γ, so for drawing and tabulating the curves it is set to 3 cm⁻¹ plus 2% of ω₀, which is a setting and not a result. The peaks' heights rest on that, and their areas don't. With the complex index N = √ε, the reflectivity at normal incidence is |(N − 1)/(N + 1)|² and the absorption coefficient is 4πω Im N, with ω in cm⁻¹. Where a line is strong enough for its longitudinal frequency to lie well above it compared with the damping, the real part of the permittivity along its polarisation is negative over much of the range between the two, so light of that polarisation is strongly reflected there (a reststrahlen band), with a peak reflectivity that depends on the assumed damping. The permittivity has off-diagonal entries, which mix the polarisations, so these curves from its diagonal are approximate.

| cm⁻¹ | ε xx (real, imaginary) | ε yy (real, imaginary) | ε zz (real, imaginary) | Reflectivity along x, y, z (%) | Mean absorption (cm⁻¹) |
| --- | --- | --- | --- | --- | --- |
| 4 | 13.41, 0.03 | 8.61, 0.01 | 6.38, 0.00 | 32.6 24.2 18.7 | 0.111 |
| 8 | 13.52, 0.07 | 8.63, 0.01 | 6.40, 0.01 | 32.8 24.2 18.8 | 0.475 |
| 12 | 13.72, 0.13 | 8.66, 0.02 | 6.42, 0.01 | 33.0 24.3 18.8 | 1.20 |
| 16 | 14.05, 0.21 | 8.72, 0.04 | 6.45, 0.02 | 33.5 24.4 18.9 | 2.60 |
| 20 | 14.60, 0.35 | 8.82, 0.07 | 6.51, 0.04 | 34.2 24.6 19.1 | 5.64 |
| 24 | 15.61, 0.74 | 9.03, 0.20 | 6.65, 0.12 | 35.6 25.1 19.5 | 15.1 |
| 28 | 17.84, 2.67 | 9.04, 1.24 | 6.65, 0.76 | 38.4 25.4 19.7 | 78.3 |
| 32 | 10.36, 8.06 | 8.09, 0.33 | 6.07, 0.21 | 34.7 23.0 17.9 | 171 |
| 36 | 11.90, 1.75 | 8.40, 0.12 | 6.27, 0.08 | 30.6 23.7 18.4 | 43.4 |
| 40 | 14.70, 1.60 | 8.57, 0.08 | 6.39, 0.06 | 34.6 24.1 18.8 | 39.4 |
| 44 | 18.65, 4.07 | 8.71, 0.08 | 6.51, 0.08 | 39.6 24.4 19.1 | 91.5 |
| 48 | 12.87, 20.32 | 8.85, 0.09 | 6.67, 0.13 | 48.9 24.7 19.5 | 484 |
| 52 | 3.87, 4.66 | 9.02, 0.14 | 6.92, 0.45 | 22.6 25.0 20.2 | 251 |
| 56 | 7.89, 2.11 | 9.18, 0.24 | 6.58, 0.80 | 23.6 25.4 19.5 | 134 |
| 60 | 10.81, 2.41 | 9.36, 0.35 | 6.37, 0.62 | 29.2 25.8 18.8 | 137 |
| 64 | 8.75, 6.21 | 9.25, 0.43 | 5.91, 0.56 | 30.5 25.5 17.5 | 317 |
| 68 | 9.49, 3.56 | 9.68, 0.33 | 6.22, 0.21 | 28.0 26.4 18.3 | 189 |
| 72 | 7.20, 4.06 | 10.30, 0.53 | 6.52, 0.23 | 25.0 27.6 19.1 | 259 |
| 76 | 7.35, 2.89 | 11.16, 1.50 | 6.80, 0.68 | 23.4 29.3 20.0 | 279 |
| 80 | 8.49, 3.22 | 11.44, 2.48 | 6.32, 0.63 | 25.9 30.3 18.7 | 346 |
| 84 | 6.62, 1.66 | 9.24, 8.02 | 6.35, 1.08 | 20.3 33.8 19.1 | 619 |
| 88 | 7.79, 0.63 | 5.12, 2.50 | 5.87, 0.49 | 22.4 18.0 17.4 | 277 |
| 92 | 8.55, 0.40 | 6.78, 0.90 | 6.24, 0.25 | 24.1 20.1 18.4 | 112 |
| 96 | 9.09, 0.31 | 7.84, 0.64 | 6.61, 0.30 | 25.2 22.5 19.4 | 90.4 |
| 100 | 9.53, 0.27 | 8.79, 0.85 | 7.11, 0.71 | 26.1 24.7 20.8 | 135 |
| 104 | 9.92, 0.26 | 9.32, 2.07 | 6.37, 2.40 | 26.9 26.4 20.7 | 369 |
| 108 | 10.30, 0.26 | 9.16, 3.90 | 5.25, 0.96 | 27.6 27.8 15.9 | 399 |
| 112 | 10.67, 0.27 | 5.51, 2.47 | 5.49, 0.42 | 28.2 18.9 16.2 | 303 |
| 116 | 11.05, 0.30 | 6.54, 0.82 | 5.84, 0.24 | 28.9 19.4 17.2 | 123 |
| 120 | 11.46, 0.33 | 7.32, 0.55 | 6.10, 0.29 | 29.6 21.3 18.0 | 104 |
| 124 | 11.91, 0.37 | 7.60, 0.58 | 5.97, 0.46 | 30.3 21.9 17.7 | 132 |
| 128 | 12.42, 0.43 | 7.94, 0.35 | 6.03, 0.19 | 31.1 22.7 17.7 | 87.1 |
| 132 | 13.01, 0.52 | 8.34, 0.31 | 6.20, 0.13 | 32.0 23.6 18.2 | 83.0 |
| 136 | 13.73, 0.64 | 8.74, 0.33 | 6.34, 0.11 | 33.1 24.5 18.6 | 93.2 |
| 140 | 14.62, 0.82 | 9.18, 0.41 | 6.47, 0.11 | 34.3 25.4 19.0 | 115 |
| 144 | 15.78, 1.10 | 9.75, 0.65 | 6.61, 0.13 | 35.8 26.6 19.4 | 161 |
| 148 | 17.36, 1.58 | 10.42, 1.55 | 6.76, 0.20 | 37.7 28.1 19.8 | 290 |
| 152 | 19.67, 2.47 | 8.71, 2.74 | 6.72, 0.30 | 40.2 25.8 19.7 | 506 |
| 156 | 23.33, 4.49 | 8.63, 1.09 | 6.82, 0.18 | 43.7 24.5 19.9 | 445 |
| 160 | 29.52, 10.38 | 9.47, 0.71 | 7.00, 0.16 | 49.1 26.0 20.4 | 729 |
| 164 | 32.74, 33.50 | 10.25, 0.70 | 7.18, 0.17 | 58.3 27.5 20.8 | 1921 |
| 168 | -11.04, 36.96 | 11.11, 0.84 | 7.38, 0.20 | 68.4 29.1 21.3 | 3619 |
| 172 | -10.00, 11.47 | 12.20, 1.17 | 7.60, 0.23 | 66.8 30.9 21.9 | 2709 |
| 176 | -3.33, 5.03 | 13.74, 1.92 | 7.88, 0.30 | 50.3 33.4 22.6 | 1825 |
| 180 | 0.85, 3.03 | 16.06, 3.97 | 8.23, 0.42 | 18.9 37.0 23.4 | 1235 |
| 184 | 3.82, 2.40 | 17.31, 11.31 | 8.59, 0.78 | 14.9 42.6 24.2 | 1555 |
| 188 | 6.42, 2.64 | 4.63, 12.92 | 8.48, 0.96 | 21.1 41.7 24.1 | 2210 |
| 192 | 8.83, 4.70 | 5.30, 5.12 | 9.02, 0.86 | 28.4 24.9 25.2 | 1549 |
| 196 | 5.76, 8.56 | 8.78, 3.59 | 9.78, 1.37 | 33.2 26.9 26.9 | 1907 |
| 200 | 4.18, 4.22 | 12.36, 4.62 | 9.69, 2.08 | 21.4 33.0 27.1 | 1606 |
| 204 | 6.72, 2.82 | 16.40, 9.85 | 10.53, 1.90 | 22.1 41.0 28.5 | 1704 |
| 208 | 9.42, 3.34 | 9.50, 23.55 | 12.23, 3.05 | 27.7 51.9 31.8 | 3299 |
| 212 | 12.21, 6.45 | -4.47, 14.78 | 13.14, 6.55 | 34.5 55.7 35.5 | 4377 |
| 216 | 8.24, 13.06 | -3.96, 7.02 | 11.67, 8.87 | 41.0 51.9 36.7 | 5041 |
| 220 | 4.13, 7.82 | -1.49, 4.15 | 7.15, 14.27 | 31.8 38.3 42.8 | 4933 |
| 224 | 7.69, 7.15 | 0.13, 2.44 | 1.69, 8.00 | 31.2 20.5 34.8 | 3811 |
| 228 | 6.74, 12.68 | 1.88, 1.78 | 4.79, 5.67 | 40.6 9.1 26.0 | 3528 |
| 232 | 1.44, 8.91 | 3.05, 1.96 | 6.12, 9.26 | 37.3 11.7 34.7 | 3948 |
| 236 | 4.83, 6.87 | 3.44, 1.84 | -0.45, 10.04 | 29.3 12.2 43.2 | 4059 |
| 240 | 7.31, 12.06 | 4.29, 1.83 | -1.25, 4.67 | 39.5 14.5 37.1 | 4041 |
| 244 | -3.50, 16.06 | 4.69, 1.81 | 0.55, 2.77 | 54.8 15.5 19.1 | 4738 |
| 248 | -6.31, 6.77 | 5.81, 1.86 | 1.84, 2.68 | 61.7 18.5 14.2 | 4166 |
| 252 | -3.72, 3.11 | 7.15, 2.96 | 1.65, 2.33 | 59.1 23.1 12.5 | 3576 |
| 256 | -1.75, 1.80 | 7.17, 6.38 | 2.43, 1.51 | 48.0 29.3 8.5 | 3242 |
| 260 | -0.37, 1.22 | 2.21, 6.32 | 3.32, 1.26 | 25.8 29.2 10.2 | 2991 |
| 264 | 0.65, 0.92 | 2.46, 3.10 | 4.31, 1.31 | 6.0 16.1 13.5 | 1840 |
| 268 | 1.47, 0.76 | 4.13, 2.39 | 5.47, 1.86 | 3.0 15.5 17.7 | 1420 |
| 272 | 2.18, 0.69 | 5.61, 3.29 | 6.59, 3.64 | 4.7 20.8 23.2 | 1807 |
| 276 | 2.84, 0.69 | 5.01, 5.42 | 4.81, 6.66 | 7.2 25.5 28.7 | 3003 |
| 280 | 3.51, 0.79 | 4.13, 5.45 | 2.79, 5.81 | 9.9 25.2 26.8 | 3198 |
| 284 | 4.26, 1.08 | 2.05, 7.02 | 0.91, 6.60 | 12.9 31.5 32.6 | 4257 |
| 288 | 5.16, 1.86 | -0.22, 4.04 | -1.09, 3.67 | 16.9 29.2 34.7 | 4143 |
| 292 | 5.62, 4.08 | 0.86, 2.11 | -0.17, 1.76 | 22.6 13.4 21.4 | 3227 |
| 296 | 2.04, 6.11 | 2.06, 1.61 | 0.78, 1.07 | 28.7 8.3 6.3 | 3140 |
| 300 | 0.07, 3.05 | 3.07, 1.97 | 1.48, 0.86 | 23.7 11.8 3.5 | 2637 |
| 304 | 0.80, 1.41 | 2.99, 3.39 | 1.89, 0.95 | 8.7 17.5 4.8 | 2356 |
| 308 | 1.52, 0.80 | 1.03, 2.93 | 1.93, 0.81 | 3.3 17.6 4.3 | 2086 |
| 312 | 2.04, 0.52 | 1.18, 1.44 | 2.26, 0.55 | 3.8 7.4 4.7 | 1238 |
| 316 | 2.42, 0.38 | 1.82, 0.85 | 2.64, 0.48 | 5.0 4.2 6.1 | 763 |
| 320 | 2.72, 0.29 | 2.36, 0.65 | 3.02, 0.53 | 6.2 5.3 7.7 | 603 |
| 324 | 2.97, 0.23 | 2.84, 0.66 | 3.44, 0.74 | 7.1 7.1 9.5 | 626 |
| 328 | 3.17, 0.19 | 3.23, 0.94 | 3.82, 1.36 | 7.9 9.2 12.0 | 899 |
| 332 | 3.35, 0.16 | 3.08, 1.58 | 3.27, 2.60 | 8.6 10.4 14.6 | 1606 |
| 336 | 3.50, 0.14 | 2.29, 1.27 | 1.61, 2.09 | 9.2 7.2 11.1 | 1636 |
| 340 | 3.63, 0.13 | 2.38, 0.64 | 1.60, 0.99 | 9.7 5.4 4.4 | 874 |
| 344 | 3.75, 0.11 | 2.66, 0.38 | 1.95, 0.53 | 10.2 6.0 3.5 | 477 |
| 348 | 3.86, 0.10 | 2.89, 0.26 | 2.24, 0.33 | 10.6 6.8 4.2 | 309 |
| 352 | 3.96, 0.09 | 3.07, 0.19 | 2.45, 0.23 | 11.0 7.5 5.0 | 225 |
| 356 | 4.05, 0.08 | 3.23, 0.16 | 2.61, 0.18 | 11.3 8.1 5.6 | 177 |
| 360 | 4.13, 0.08 | 3.35, 0.13 | 2.75, 0.14 | 11.6 8.6 6.2 | 146 |
| 364 | 4.20, 0.07 | 3.46, 0.11 | 2.86, 0.12 | 11.9 9.1 6.6 | 124 |
| 368 | 4.27, 0.07 | 3.56, 0.10 | 2.95, 0.10 | 12.1 9.4 7.0 | 108 |
| 372 | 4.34, 0.06 | 3.64, 0.09 | 3.03, 0.09 | 12.3 9.8 7.3 | 95.9 |
| 376 | 4.40, 0.06 | 3.72, 0.08 | 3.11, 0.07 | 12.6 10.1 7.6 | 86.1 |
| 380 | 4.46, 0.05 | 3.79, 0.07 | 3.17, 0.07 | 12.8 10.3 7.9 | 78.2 |
| 384 | 4.51, 0.05 | 3.85, 0.06 | 3.23, 0.06 | 13.0 10.6 8.1 | 71.6 |
| 388 | 4.56, 0.05 | 3.91, 0.06 | 3.28, 0.05 | 13.1 10.8 8.3 | 66.0 |
| 392 | 4.61, 0.04 | 3.96, 0.05 | 3.33, 0.05 | 13.3 11.0 8.5 | 61.2 |

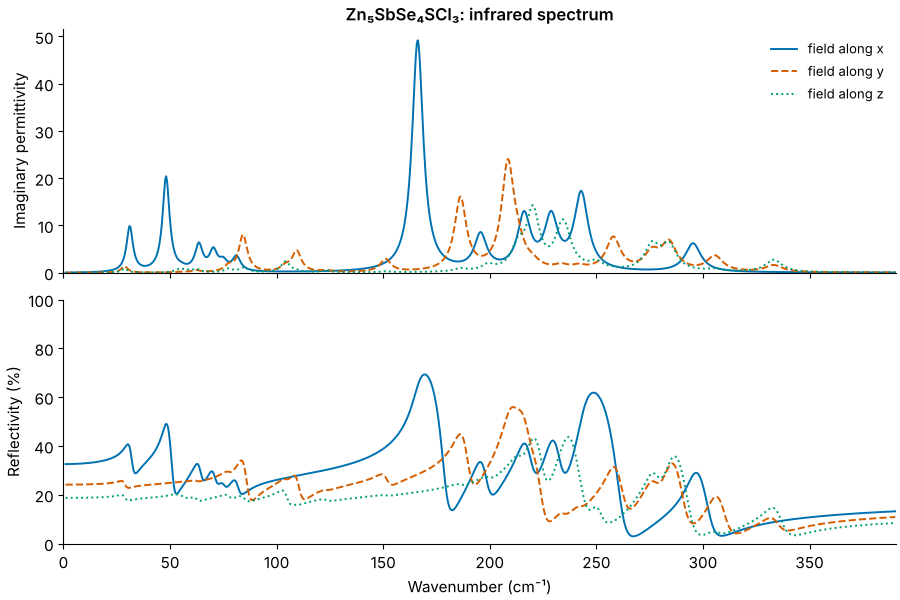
The imaginary permittivity (top) and the reflectivity at normal incidence (bottom) of ordering F3-1 (Pm), for light polarised along each Cartesian axis. Each line has an assumed width of 3 cm⁻¹ plus 2% of its frequency.

Without damping, the widest bands of negative permittivity are 243–262 cm⁻¹ along x; 284–292 cm⁻¹ along y; 284–294 cm⁻¹ along z.

### Error bars

The whole strength is 2515 ± 33 km/mol per formula unit. Worked out again, it changes by 33.0 with the Born charges raised by the program's estimate of their error. With the field's response in HSE06 instead it is 2513 km/mol per formula unit, which the error bar leaves out.

The error bars are numerical, and rounded up. They leave out the functional's own error, which is usually the larger, and all effects of temperature.

## Ordering F3-2 (P1)

### The lines

A vibration absorbs infrared light if it moves charge. Its dipole p is the sum over the atoms of the Born charge times the mass-weighted eigenvector over the root of the mass. The modes are from r²SCAN+rVV10 and the Born charges from r²SCAN, both in our DFT code. A line's strength, averaged over directions, is 974.88 |p|² in km/mol of cells, with p in e/√amu. For the strongest, at 166 cm⁻¹ (A), that is 974.88 × 0.68151 = 664.4 km/mol, or 332.2 for each of the cell's 2 formula units.

| cm⁻¹ | µm | Symmetry | Strength (km/mol per formula unit) | Share of all (%) | Share along x, y, z (%) | Kinetic energy and motion |
| --- | --- | --- | --- | --- | --- | --- |
| 28.6 | 350.2 | A | 1.40 | 0.1 | 47 17 36 | Zn 37%, Se 35%, Sb 15% |
| 31.5 | 317.8 | A | 8.34 | 0.3 | 27 73 0 | Zn 32%, Se 30%, Sb 25% |
| 49.4 | 202.6 | A | 23.5 | 0.9 | 27 73 0 | Cl 63%, Zn 18% |
| 51.6 | 193.7 | A | 0.0630 | 0.0 | 0 1 99 | Se 36%, Zn 30%, Sb 22% |
| 52.7 | 189.8 | A | 0.162 | 0.0 | 13 10 77 | Se 44%, Zn 27%, Sb 16% |
| 54.2 | 184.6 | A | 0.497 | 0.0 | 22 1 77 | Se 48%, Zn 35% |
| 55.2 | 181.2 | A | 1.10 | 0.0 | 32 67 0 | Zn 55%, Cl 28% |
| 57.0 | 175.5 | A | 1.19 | 0.0 | 4 13 83 | Zn 31%, Se 25%, Cl 25% |
| 59.5 | 167.9 | A | 6.42 | 0.3 | 34 64 1 | Zn 39%, Se 33% |
| 60.5 | 165.2 | A | 4.35 | 0.2 | 22 78 0 | Sb 30%, Se 28%, Zn 25% |
| 61.2 | 163.3 | A | 0.778 | 0.0 | 7 82 10 | Zn 39%, Se 29%, Cl 16% |
| 63.3 | 158.0 | A | 1.57 | 0.1 | 14 21 65 | Zn 34%, Se 27%, Sb 19% |
| 65.6 | 152.5 | A | 1.63 | 0.1 | 38 61 1 | Zn 52%, Cl 19%, Se 16% |
| 68.0 | 147.1 | A | 0.565 | 0.0 | 4 83 13 | Cl 56%, Zn 19% |
| 70.2 | 142.5 | A | 1.67 | 0.1 | 21 78 0 | Zn 45%, Cl 25%, Se 24% |
| 71.6 | 139.7 | A | 0.378 | 0.0 | 50 33 16 | Zn 45%, Se 27% |
| 72.4 | 138.1 | A | 2.15 | 0.1 | 36 34 30 | Zn 68%, Se 17% |
| 73.4 | 136.2 | A | 0.679 | 0.0 | 13 84 3 | Zn 62%, Se 19% |
| 74.0 | 135.2 | A | 1.54 | 0.1 | 49 47 4 | Zn 57%, Se 19%, Cl 17% |
| 74.9 | 133.5 | A | 5.29 | 0.2 | 31 69 0 | Zn 44%, Se 38%, Sb 18% |
| 78.1 | 128.0 | A | 2.39 | 0.1 | 67 8 25 | Zn 47%, Cl 27%, Se 18% |
| 79.0 | 126.6 | A | 7.91 | 0.3 | 12 86 2 | Cl 47%, Zn 42% |
| 83.2 | 120.2 | A | 0.320 | 0.0 | 1 99 0 | Zn 44%, Cl 29%, Se 19% |
| 84.4 | 118.5 | A | 15.0 | 0.6 | 73 19 8 | Zn 41%, Se 29%, Cl 17% |
| 85.9 | 116.4 | A | 0.521 | 0.0 | 0 33 67 | Zn 45%, Se 31%, Cl 18% |
| 86.3 | 115.9 | A | 12.1 | 0.5 | 61 21 18 | Se 46%, Zn 24%, Sb 21% |
| 89.8 | 111.4 | A | 0.0576 | 0.0 | 3 1 96 | Se 48%, Sb 28%, Zn 17% |
| 95.6 | 104.6 | A | 0.140 | 0.0 | 3 60 38 | Zn 59%, Cl 32% |
| 99.6 | 100.4 | A | 0.0471 | 0.0 | 86 11 3 | Cl 39%, Zn 39% |
| 101.8 | 98.2 | A | 0.0889 | 0.0 | 67 32 1 | Se 41%, Zn 32%, Sb 15% |
| 104.2 | 96.0 | A | 12.5 | 0.5 | 27 11 62 | Zn 44%, Cl 43% |
| 109.7 | 91.1 | A | 10.8 | 0.4 | 71 27 2 | Zn 50%, Cl 27%, Se 20% |
| 110.3 | 90.7 | A | 2.04 | 0.1 | 66 32 2 | Cl 56%, Zn 35% |
| 112.0 | 89.3 | A | 0.140 | 0.0 | 77 21 2 | Se 40%, Cl 38%, Zn 18% |
| 123.1 | 81.2 | A | 2.41 | 0.1 | 35 15 50 | Zn 60%, Cl 33% |
| 128.9 | 77.6 | A | 0.141 | 0.0 | 77 20 3 | Cl 51%, Zn 49% |
| 152.5 | 65.6 | A | 20.1 | 0.8 | 67 24 9 | Se 58%, Zn 32% |
| 163.7 | 61.1 | A | 17.7 | 0.7 | 27 73 0 | Se 58%, Zn 35% |
| 166.5 | 60.1 | A | 332 | 13.1 | 27 73 0 | Se 68%, Sb 28% |
| 168.3 | 59.4 | A | 0.649 | 0.0 | 0 90 10 | Se 69%, Sb 17% |
| 178.9 | 55.9 | A | 0.772 | 0.0 | 19 8 73 | Zn 59%, Se 33% |
| 182.8 | 54.7 | A | 3.38 | 0.1 | 44 17 38 | Zn 70%, Se 20% |
| 185.3 | 54.0 | A | 134 | 5.3 | 71 26 3 | Zn 56%, Se 40% |
| 189.0 | 52.9 | A | 0.209 | 0.0 | 89 1 11 | Zn 80% |
| 191.5 | 52.2 | A | 1.77 | 0.1 | 3 97 0 | Se 57%, Zn 28% |
| 194.8 | 51.3 | A | 65.3 | 2.6 | 30 70 0 | Se 54%, Zn 45% |
| 197.7 | 50.6 | A | 4.55 | 0.2 | 4 83 14 | Se 50%, Zn 45% |
| 199.7 | 50.1 | A | 20.5 | 0.8 | 15 2 83 | Se 47%, Zn 40% |
| 204.3 | 49.0 | A | 1.20 | 0.0 | 30 70 0 | Se 61%, Zn 22%, Sb 17% |
| 210.2 | 47.6 | A | 69.5 | 2.7 | 62 38 0 | Se 49%, Zn 29%, Cl 21% |
| 212.7 | 47.0 | A | 69.3 | 2.7 | 5 10 85 | Se 54%, Zn 28% |
| 215.1 | 46.5 | A | 94.8 | 3.7 | 3 97 0 | Se 56%, Zn 32% |
| 215.7 | 46.4 | A | 34.8 | 1.4 | 70 24 5 | Se 54%, Zn 27% |
| 216.5 | 46.2 | A | 88.2 | 3.5 | 61 25 15 | Se 44%, Zn 26%, Cl 18% |
| 217.8 | 45.9 | A | 11.3 | 0.4 | 6 89 5 | Zn 49%, Se 45% |
| 219.3 | 45.6 | A | 136 | 5.4 | 98 0 1 | Se 47%, Zn 45% |
| 223.9 | 44.7 | A | 43.6 | 1.7 | 16 84 0 | Zn 43%, Se 31%, Cl 24% |
| 227.0 | 44.1 | A | 13.3 | 0.5 | 62 14 25 | Se 49%, Zn 33%, Cl 17% |
| 228.8 | 43.7 | A | 126 | 5.0 | 25 74 1 | Se 51%, Zn 48% |
| 231.7 | 43.2 | A | 65.7 | 2.6 | 31 5 64 | Zn 36%, Cl 36%, Se 26% |
| 233.3 | 42.9 | A | 201 | 7.9 | 0 1 99 | Zn 39%, Cl 33%, Se 25% |
| 235.4 | 42.5 | A | 8.44 | 0.3 | 5 51 44 | Se 44%, Zn 41% |
| 235.7 | 42.4 | A | 5.34 | 0.2 | 1 50 49 | Zn 47%, Se 44% |
| 239.7 | 41.7 | A | 0.955 | 0.0 | 41 39 21 | Se 58%, Sb 24% |
| 241.1 | 41.5 | A | 7.16 | 0.3 | 97 3 0 | Se 44%, Zn 31%, Cl 16% |
| 242.5 | 41.2 | A | 25.6 | 1.0 | 3 97 0 | Cl 64%, Zn 26%; stretches Zn–Cl |
| 245.4 | 40.8 | A | 103 | 4.1 | 31 69 0 | Cl 68%, Zn 29%; stretches Zn–Cl |
| 247.5 | 40.4 | A | 9.97 | 0.4 | 35 65 0 | Cl 59%, Zn 38%; stretches Zn–Cl |
| 250.3 | 39.9 | A | 21.4 | 0.8 | 29 9 62 | Se 41%, Sb 24%, Cl 18% |
| 261.7 | 38.2 | A | 29.2 | 1.2 | 74 4 22 | Cl 53%, Zn 38%; stretches Zn–Cl |
| 264.5 | 37.8 | A | 42.0 | 1.7 | 34 37 29 | Cl 61%, Zn 33%; stretches Zn–Cl |
| 271.4 | 36.8 | A | 50.6 | 2.0 | 27 10 63 | Cl 72%, Zn 23%; stretches Zn–Cl |
| 274.2 | 36.5 | A | 106 | 4.2 | 58 17 25 | Cl 66%, Zn 24%; stretches Zn–Cl |
| 282.3 | 35.4 | A | 96.0 | 3.8 | 42 17 41 | Cl 59%, Zn 24%; stretches Zn–Cl |
| 286.1 | 35.0 | A | 20.5 | 0.8 | 1 9 90 | Cl 81%, Zn 16%; stretches Zn–Cl |
| 294.1 | 34.0 | A | 81.5 | 3.2 | 96 4 0 | S 71%, Zn 20%; stretches Zn–S |
| 301.4 | 33.2 | A | 64.2 | 2.5 | 10 41 49 | S 69%, Zn 17%; stretches Zn–S |
| 304.5 | 32.8 | A | 103 | 4.0 | 1 68 31 | S 79%, Zn 16%; stretches Zn–S |
| 307.4 | 32.5 | A | 27.6 | 1.1 | 12 86 2 | S 82%; stretches Zn–S |
| 310.8 | 32.2 | A | 4.18 | 0.2 | 16 2 82 | S 85%; stretches Zn–S |
| 327.9 | 30.5 | A | 40.3 | 1.6 | 5 1 93 | S 81%; stretches Zn–S |

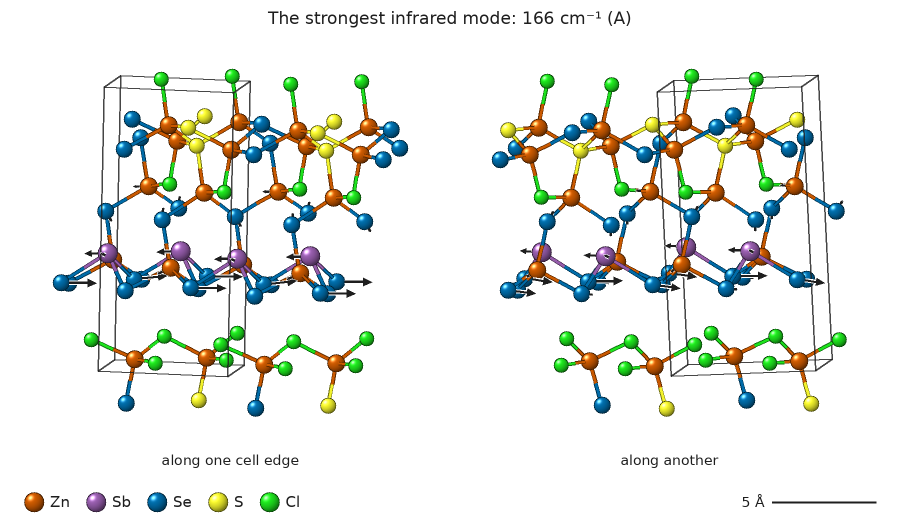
The strongest infrared mode of ordering F3-2 (P1), at 166 cm⁻¹ (A). Its kinetic energy and motion: Se 68%, Sb 28%. The arrows give the atoms' displacements, much enlarged and seen along two edges of the cell. Those under 15% of the largest are left out.

### The spectrum

A line's oscillator tensor is S(αβ) = 4π(e²/4πε₀) p(α) p(β)/V, with e²/4πε₀ = 14.400 eV Å and V = 688.37 Å³, times 521.47² to put it in cm⁻². With ε∞, from the permittivity's run, in the last row:

| cm⁻¹ | S xx | yy | zz | yz | xz | xy |
| --- | --- | --- | --- | --- | --- | --- |
| 28.6 | 96 | 34 | 75 | 51 | 85 | 57 |
| 31.5 | 326 | 897 | 0 | 2 | -1 | -541 |
| 49.4 | 942 | 2509 | 0 | -5 | 3 | -1537 |
| 51.6 | 0 | 0 | 9 | 1 | 0 | 0 |
| 52.7 | 3 | 2 | 18 | 7 | 7 | 3 |
| 54.2 | 16 | 0 | 56 | -5 | 30 | -3 |
| 55.2 | 52 | 109 | 0 | -7 | 5 | -75 |
| 57.0 | 6 | 22 | 146 | 57 | 31 | 12 |
| 59.5 | 325 | 607 | 10 | -76 | 56 | -444 |
| 60.5 | 137 | 499 | 2 | 28 | -15 | -262 |
| 61.2 | 8 | 94 | 12 | 33 | -10 | -28 |
| 63.3 | 32 | 49 | 150 | 86 | 69 | 40 |
| 65.6 | 91 | 146 | 2 | -17 | 13 | -115 |
| 68.0 | 3 | 69 | 11 | 27 | -6 | -15 |
| 70.2 | 53 | 192 | 1 | 13 | -7 | -100 |
| 71.6 | 28 | 19 | 9 | -13 | 16 | -23 |
| 72.4 | 113 | 108 | 96 | 101 | 104 | 110 |
| 73.4 | 13 | 84 | 3 | 15 | 6 | 33 |
| 74.0 | 111 | 106 | 8 | -30 | 31 | -109 |
| 74.9 | 240 | 536 | 0 | -8 | 5 | -359 |
| 78.1 | 235 | 28 | 87 | -49 | 143 | -81 |
| 79.0 | 136 | 997 | 27 | 165 | -61 | -368 |
| 83.2 | 1 | 46 | 0 | 0 | 0 | -6 |
| 84.4 | 1598 | 424 | 182 | 278 | 539 | 823 |
| 85.9 | 0 | 25 | 51 | -36 | 1 | -1 |
| 86.3 | 1073 | 378 | 319 | 347 | 585 | 637 |
| 89.8 | 0 | 0 | 8 | -1 | 2 | 0 |
| 95.6 | 1 | 12 | 8 | 10 | 2 | 3 |
| 99.6 | 6 | 1 | 0 | 0 | -1 | -2 |
| 101.8 | 9 | 4 | 0 | -1 | -1 | 6 |
| 104.2 | 500 | 203 | 1136 | 481 | 753 | 319 |
| 109.7 | 1128 | 428 | 33 | 118 | 192 | 695 |
| 110.3 | 197 | 95 | 7 | 25 | 36 | 137 |
| 112.0 | 16 | 4 | 0 | 1 | 3 | 8 |
| 123.1 | 125 | 53 | 175 | -96 | -148 | 81 |
| 128.9 | 16 | 4 | 1 | -2 | 3 | -8 |
| 152.5 | 1960 | 711 | 274 | 442 | 733 | 1181 |
| 163.7 | 709 | 1885 | 1 | -47 | 29 | -1156 |
| 166.5 | 13150 | 35567 | 0 | 24 | -15 | -21626 |
| 168.3 | 0 | 85 | 10 | 29 | 2 | 5 |
| 178.9 | 22 | 9 | 83 | 27 | 42 | 14 |
| 182.8 | 220 | 86 | 190 | 127 | 204 | 137 |
| 185.3 | 13823 | 5143 | 626 | 1795 | 2942 | 8432 |
| 189.0 | 27 | 0 | 3 | 1 | -9 | -2 |
| 191.5 | 7 | 252 | 0 | 6 | -1 | -42 |
| 194.8 | 2876 | 6701 | 1 | -87 | 57 | -4390 |
| 197.7 | 24 | 553 | 91 | 225 | 46 | 114 |
| 199.7 | 466 | 60 | 2482 | 385 | 1075 | 167 |
| 204.3 | 52 | 123 | 1 | 8 | -5 | -80 |
| 210.2 | 6312 | 3869 | 7 | 161 | 206 | 4942 |
| 212.7 | 466 | 1029 | 8672 | 2988 | 2011 | 693 |
| 215.1 | 366 | 13508 | 32 | -657 | 108 | -2225 |
| 215.7 | 3590 | 1239 | 280 | -589 | -1003 | 2109 |
| 216.5 | 7863 | 3177 | 1888 | -2449 | -3853 | 4998 |
| 217.8 | 106 | 1475 | 76 | -334 | 89 | -395 |
| 219.3 | 19597 | 95 | 247 | 153 | 2198 | 1363 |
| 223.9 | 1005 | 5393 | 1 | 75 | -32 | -2328 |
| 227.0 | 1198 | 263 | 484 | 357 | -761 | -562 |
| 228.8 | 4687 | 13626 | 132 | -1340 | 786 | -7992 |
| 231.7 | 2966 | 494 | 6181 | -1748 | -4282 | 1210 |
| 233.3 | 3 | 165 | 29303 | 2200 | -285 | -21 |
| 235.4 | 62 | 637 | 539 | -586 | 183 | -199 |
| 235.7 | 5 | 392 | 385 | -388 | -46 | 46 |
| 239.7 | 57 | 54 | 29 | 40 | -41 | -56 |
| 241.1 | 1016 | 33 | 1 | 5 | 30 | 184 |
| 242.5 | 100 | 3658 | 2 | 92 | 15 | 606 |
| 245.4 | 4701 | 10308 | 27 | -529 | 357 | -6961 |
| 247.5 | 519 | 944 | 0 | -2 | 1 | -700 |
| 250.3 | 917 | 274 | 1952 | -731 | -1338 | 501 |
| 261.7 | 3166 | 190 | 931 | 420 | 1717 | 775 |
| 264.5 | 2103 | 2273 | 1790 | 2017 | 1940 | 2187 |
| 271.4 | 2005 | 777 | 4638 | -1898 | -3050 | 1248 |
| 274.2 | 9004 | 2606 | 3935 | -3202 | -5952 | 4844 |
| 282.3 | 5887 | 2384 | 5811 | 3722 | 5849 | 3746 |
| 286.1 | 39 | 265 | 2701 | -846 | -323 | 101 |
| 294.1 | 11466 | 480 | 10 | -69 | 339 | -2346 |
| 301.4 | 932 | 3841 | 4639 | -4221 | 2080 | -1892 |
| 304.5 | 132 | 10238 | 4663 | 6909 | 785 | 1163 |
| 307.4 | 500 | 3488 | 63 | -467 | 177 | -1320 |
| 310.8 | 98 | 12 | 503 | 78 | 221 | 34 |
| 327.9 | 318 | 81 | 5515 | 667 | 1324 | 160 |
| ε∞ | 5.526 | 5.868 | 4.406 | 0.112 | 0.184 | -0.334 |

Each line is a damped oscillator, which adds S/(ω₀² − ω² − iγω) to ε∞. A harmonic calculation gives no γ, so for drawing and tabulating the curves it is set to 3 cm⁻¹ plus 2% of ω₀, which is a setting and not a result. The peaks' heights rest on that, and their areas don't. With the complex index N = √ε, the reflectivity at normal incidence is |(N − 1)/(N + 1)|² and the absorption coefficient is 4πω Im N, with ω in cm⁻¹. Where a line is strong enough for its longitudinal frequency to lie well above it compared with the damping, the real part of the permittivity along its polarisation is negative over much of the range between the two, so light of that polarisation is strongly reflected there (a reststrahlen band), with a peak reflectivity that depends on the assumed damping. The permittivity has off-diagonal entries, which mix the polarisations, so these curves from its diagonal are approximate.

| cm⁻¹ | ε xx (real, imaginary) | ε yy (real, imaginary) | ε zz (real, imaginary) | Reflectivity along x, y, z (%) | Mean absorption (cm⁻¹) |
| --- | --- | --- | --- | --- | --- |
| 4 | 9.92, 0.01 | 12.10, 0.03 | 6.34, 0.00 | 26.8 30.6 18.6 | 0.116 |
| 8 | 9.97, 0.03 | 12.18, 0.06 | 6.35, 0.01 | 26.9 30.8 18.6 | 0.493 |
| 12 | 10.04, 0.05 | 12.34, 0.10 | 6.37, 0.01 | 27.1 31.0 18.7 | 1.25 |
| 16 | 10.18, 0.08 | 12.59, 0.16 | 6.40, 0.02 | 27.3 31.4 18.8 | 2.70 |
| 20 | 10.40, 0.15 | 13.02, 0.28 | 6.46, 0.04 | 27.7 32.0 18.9 | 5.86 |
| 24 | 10.82, 0.34 | 13.83, 0.59 | 6.58, 0.11 | 28.5 33.2 19.3 | 15.5 |
| 28 | 11.38, 1.58 | 15.47, 2.20 | 6.54, 0.70 | 29.7 35.7 19.3 | 76.0 |
| 32 | 8.88, 2.89 | 10.01, 7.41 | 6.09, 0.17 | 26.3 33.5 17.9 | 217 |
| 36 | 9.14, 0.60 | 10.21, 1.44 | 6.26, 0.07 | 25.4 27.7 18.4 | 50.8 |
| 40 | 9.99, 0.43 | 12.22, 1.01 | 6.37, 0.06 | 27.0 30.9 18.7 | 37.4 |
| 44 | 10.93, 0.76 | 14.51, 1.89 | 6.47, 0.07 | 28.8 34.4 19.0 | 69.5 |
| 48 | 11.90, 3.52 | 16.82, 9.21 | 6.63, 0.12 | 31.6 40.8 19.4 | 325 |
| 52 | 7.80, 2.08 | 5.61, 5.21 | 6.81, 0.40 | 23.4 25.4 19.9 | 317 |
| 56 | 9.07, 1.26 | 8.94, 2.80 | 6.61, 0.79 | 25.4 26.3 19.6 | 193 |
| 60 | 8.87, 2.24 | 8.60, 5.33 | 6.31, 0.53 | 25.7 29.0 18.6 | 339 |
| 64 | 8.83, 1.07 | 7.66, 2.26 | 6.09, 0.67 | 24.9 23.3 18.1 | 193 |
| 68 | 9.47, 0.88 | 8.93, 1.82 | 6.26, 0.31 | 26.1 25.5 18.4 | 145 |
| 72 | 10.12, 1.54 | 9.69, 2.49 | 6.41, 0.51 | 27.6 27.4 18.9 | 223 |
| 76 | 9.84, 1.99 | 8.88, 3.23 | 6.46, 0.41 | 27.3 26.6 19.0 | 296 |
| 80 | 10.20, 2.28 | 7.45, 3.36 | 6.49, 0.52 | 28.1 24.3 19.1 | 355 |
| 84 | 9.98, 5.71 | 7.89, 2.51 | 6.67, 1.07 | 31.2 24.0 19.9 | 534 |
| 88 | 5.46, 3.12 | 7.14, 1.40 | 5.68, 0.83 | 20.1 21.3 17.0 | 398 |
| 92 | 6.85, 0.96 | 8.05, 0.57 | 6.04, 0.32 | 20.3 23.0 17.8 | 135 |
| 96 | 7.89, 0.61 | 8.72, 0.43 | 6.43, 0.32 | 22.7 24.5 18.9 | 98.1 |
| 100 | 8.73, 0.72 | 9.29, 0.45 | 6.91, 0.67 | 24.5 25.6 20.3 | 135 |
| 104 | 9.03, 1.58 | 9.64, 0.79 | 6.23, 2.21 | 25.5 26.4 20.1 | 360 |
| 108 | 9.06, 2.09 | 9.86, 0.98 | 5.18, 0.77 | 25.9 26.9 15.5 | 304 |
| 112 | 7.28, 1.67 | 9.39, 0.83 | 5.56, 0.32 | 21.8 25.9 16.4 | 239 |
| 116 | 7.94, 0.62 | 9.88, 0.42 | 5.85, 0.20 | 22.8 26.8 17.2 | 105 |
| 120 | 8.56, 0.46 | 10.37, 0.38 | 6.08, 0.23 | 24.1 27.7 17.9 | 92.6 |
| 124 | 8.86, 0.49 | 10.76, 0.42 | 6.00, 0.33 | 24.8 28.4 17.7 | 111 |
| 128 | 9.24, 0.37 | 11.23, 0.41 | 6.09, 0.15 | 25.5 29.2 17.9 | 82.4 |
| 132 | 9.67, 0.36 | 11.76, 0.46 | 6.24, 0.11 | 26.4 30.1 18.3 | 81.6 |
| 136 | 10.14, 0.40 | 12.38, 0.55 | 6.37, 0.11 | 27.3 31.1 18.7 | 92.4 |
| 140 | 10.68, 0.50 | 13.15, 0.70 | 6.50, 0.11 | 28.3 32.3 19.0 | 114 |
| 144 | 11.38, 0.71 | 14.13, 0.95 | 6.63, 0.13 | 29.5 33.7 19.4 | 155 |
| 148 | 12.34, 1.28 | 15.47, 1.45 | 6.79, 0.20 | 31.2 35.5 19.8 | 251 |
| 152 | 12.53, 2.95 | 16.98, 2.62 | 6.82, 0.40 | 32.1 37.5 20.0 | 515 |
| 156 | 12.41, 2.36 | 19.22, 3.65 | 6.76, 0.25 | 31.7 40.0 19.8 | 520 |
| 160 | 14.69, 3.38 | 23.87, 7.69 | 6.95, 0.18 | 35.1 45.0 20.2 | 838 |
| 164 | 16.10, 9.08 | 26.24, 23.25 | 7.14, 0.19 | 40.2 53.0 20.7 | 2216 |
| 168 | 5.63, 11.07 | -3.64, 28.49 | 7.35, 0.22 | 38.1 61.5 21.3 | 4155 |
| 172 | 6.20, 4.18 | -4.12, 9.19 | 7.58, 0.26 | 23.7 52.5 21.8 | 2529 |
| 176 | 9.25, 3.00 | 1.30, 4.42 | 7.88, 0.36 | 27.0 24.0 22.6 | 1355 |
| 180 | 12.20, 4.49 | 5.12, 3.67 | 8.18, 0.58 | 32.7 20.9 23.3 | 1133 |
| 184 | 11.83, 10.99 | 6.94, 5.71 | 8.31, 0.96 | 39.3 27.8 23.7 | 2040 |
| 188 | 3.88, 8.00 | 5.71, 4.90 | 8.31, 0.84 | 32.4 24.7 23.7 | 2111 |
| 192 | 6.03, 4.50 | 7.77, 5.36 | 8.95, 0.87 | 24.2 28.0 25.0 | 1547 |
| 196 | 6.66, 4.17 | 5.44, 6.46 | 9.73, 1.52 | 24.4 28.4 26.8 | 1840 |
| 200 | 8.27, 3.13 | 6.22, 3.70 | 9.35, 2.66 | 25.4 22.7 26.9 | 1406 |
| 204 | 10.74, 3.50 | 8.93, 3.50 | 9.64, 2.10 | 29.9 27.0 27.0 | 1229 |
| 208 | 13.24, 6.42 | 11.65, 5.81 | 11.23, 3.17 | 35.5 33.2 30.4 | 1876 |
| 212 | 12.64, 10.11 | 11.76, 10.57 | 10.56, 6.92 | 38.7 38.7 33.4 | 3349 |
| 216 | 10.92, 16.39 | 5.05, 14.46 | 7.16, 5.75 | 45.1 43.8 28.1 | 4855 |
| 220 | -0.08, 17.30 | 2.79, 8.97 | 8.08, 3.85 | 51.4 35.6 26.1 | 5000 |
| 224 | -1.83, 9.07 | 4.32, 9.28 | 10.78, 4.35 | 45.4 35.1 30.7 | 4432 |
| 228 | -0.33, 7.52 | 2.39, 11.26 | 13.65, 8.56 | 38.4 40.7 37.8 | 4993 |
| 232 | -0.99, 5.61 | -1.15, 7.39 | 9.05, 19.20 | 37.2 40.9 48.1 | 6195 |
| 236 | 0.35, 3.33 | 0.83, 4.78 | -4.85, 13.30 | 23.0 26.9 55.7 | 5659 |
| 240 | 2.17, 3.11 | 3.03, 5.23 | -3.46, 5.30 | 16.3 24.6 50.7 | 4364 |
| 244 | 2.65, 4.01 | 1.94, 7.92 | -0.78, 2.87 | 20.1 34.2 31.0 | 4266 |
| 248 | 1.68, 3.45 | -1.71, 5.78 | 0.97, 2.38 | 18.6 41.0 14.6 | 4050 |
| 252 | 2.32, 2.28 | -0.83, 2.77 | 1.53, 2.11 | 12.1 31.4 11.3 | 2936 |
| 256 | 3.61, 1.99 | 0.71, 1.74 | 2.54, 1.61 | 13.1 11.7 9.2 | 1879 |
| 260 | 4.58, 2.88 | 1.94, 1.65 | 3.58, 1.90 | 17.8 8.4 12.8 | 1832 |
| 264 | 4.13, 3.51 | 2.40, 2.09 | 3.93, 2.54 | 19.0 11.2 15.6 | 2258 |
| 268 | 4.61, 3.45 | 2.59, 1.84 | 4.33, 3.04 | 19.5 10.3 17.8 | 2238 |
| 272 | 4.67, 5.19 | 3.00, 2.13 | 3.66, 4.39 | 24.6 12.3 21.6 | 3045 |
| 276 | 2.29, 5.13 | 2.72, 2.02 | 2.43, 3.73 | 24.9 11.3 19.0 | 3321 |
| 280 | 2.47, 4.14 | 3.13, 1.81 | 2.84, 3.61 | 20.8 11.4 18.4 | 2948 |
| 284 | 1.82, 3.78 | 3.06, 1.74 | 1.69, 3.82 | 19.9 10.9 20.4 | 3193 |
| 288 | 2.60, 3.05 | 3.53, 1.32 | 1.20, 2.53 | 15.9 11.0 14.6 | 2507 |
| 292 | 2.96, 4.50 | 4.32, 1.41 | 1.97, 1.65 | 22.0 13.7 8.5 | 2426 |
| 296 | 0.28, 4.43 | 5.11, 2.07 | 2.92, 1.78 | 27.8 17.1 10.7 | 2963 |
| 300 | 0.12, 2.37 | 5.47, 3.85 | 3.16, 2.94 | 20.3 21.8 15.8 | 3268 |
| 304 | 0.66, 1.47 | 3.26, 5.74 | 1.66, 3.38 | 10.1 26.3 18.3 | 3830 |
| 308 | 1.14, 0.99 | 0.52, 4.15 | 0.93, 2.07 | 4.3 25.7 12.8 | 3357 |
| 312 | 1.56, 0.65 | 0.53, 1.98 | 1.34, 1.22 | 2.7 14.6 5.7 | 2105 |
| 316 | 1.96, 0.45 | 1.27, 1.03 | 1.89, 0.86 | 3.3 4.5 4.4 | 1180 |
| 320 | 2.29, 0.35 | 1.86, 0.64 | 2.44, 0.87 | 4.4 3.5 6.2 | 834 |
| 324 | 2.56, 0.32 | 2.29, 0.45 | 2.80, 1.35 | 5.5 4.6 8.9 | 869 |
| 328 | 2.72, 0.31 | 2.61, 0.35 | 2.12, 1.98 | 6.2 5.7 10.4 | 1138 |
| 332 | 2.86, 0.24 | 2.85, 0.27 | 1.48, 1.19 | 6.7 6.7 5.4 | 845 |
| 336 | 3.02, 0.18 | 3.07, 0.21 | 1.73, 0.60 | 7.3 7.5 3.0 | 477 |
| 340 | 3.17, 0.15 | 3.25, 0.18 | 2.03, 0.36 | 7.9 8.2 3.4 | 311 |
| 344 | 3.30, 0.13 | 3.40, 0.15 | 2.26, 0.25 | 8.4 8.8 4.2 | 230 |
| 348 | 3.42, 0.11 | 3.54, 0.13 | 2.44, 0.19 | 8.9 9.4 4.9 | 184 |
| 352 | 3.52, 0.10 | 3.66, 0.12 | 2.59, 0.15 | 9.3 9.8 5.5 | 153 |
| 356 | 3.61, 0.09 | 3.76, 0.10 | 2.71, 0.13 | 9.7 10.2 6.0 | 132 |
| 360 | 3.70, 0.08 | 3.86, 0.09 | 2.81, 0.11 | 10.0 10.6 6.4 | 116 |
| 364 | 3.78, 0.07 | 3.95, 0.08 | 2.90, 0.09 | 10.3 10.9 6.8 | 103 |
| 368 | 3.85, 0.07 | 4.03, 0.08 | 2.98, 0.08 | 10.5 11.2 7.1 | 92.8 |
| 372 | 3.91, 0.06 | 4.10, 0.07 | 3.05, 0.07 | 10.8 11.5 7.4 | 84.3 |
| 376 | 3.97, 0.06 | 4.17, 0.06 | 3.12, 0.07 | 11.0 11.7 7.7 | 77.3 |
| 380 | 4.03, 0.05 | 4.23, 0.06 | 3.18, 0.06 | 11.2 12.0 7.9 | 71.2 |
| 384 | 4.08, 0.05 | 4.29, 0.06 | 3.23, 0.05 | 11.4 12.2 8.1 | 66.0 |
| 388 | 4.13, 0.05 | 4.34, 0.05 | 3.28, 0.05 | 11.6 12.4 8.3 | 61.4 |
| 392 | 4.18, 0.04 | 4.40, 0.05 | 3.32, 0.05 | 11.8 12.5 8.5 | 57.4 |

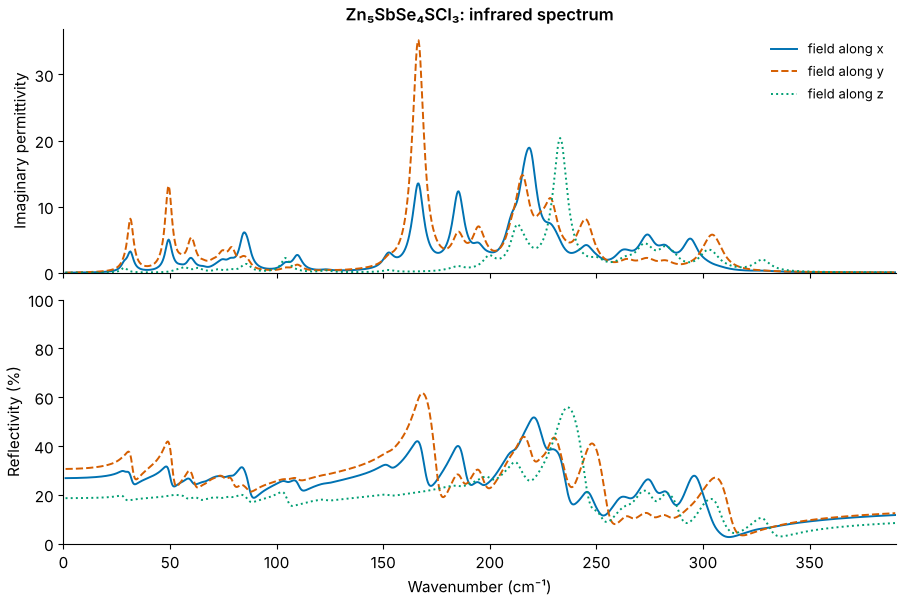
The imaginary permittivity (top) and the reflectivity at normal incidence (bottom) of ordering F3-2 (P1), for light polarised along each Cartesian axis. Each line has an assumed width of 3 cm⁻¹ plus 2% of its frequency.

Without damping, the widest bands of negative permittivity are 294–300 cm⁻¹ along x; 167–176 cm⁻¹ along y; 234–246 cm⁻¹ along z. They were found on a grid that stops at some weak modes' narrow breaks, so a band that runs on past such breaks can be wider.

### Error bars

The whole strength is 2531 ± 3 km/mol per formula unit. Worked out again, it changes by 3.0 with the Born charges raised by the program's estimate of their error.

The error bars are numerical, and rounded up. They leave out the functional's own error, which is usually the larger, and all effects of temperature.

## The polymorph's average

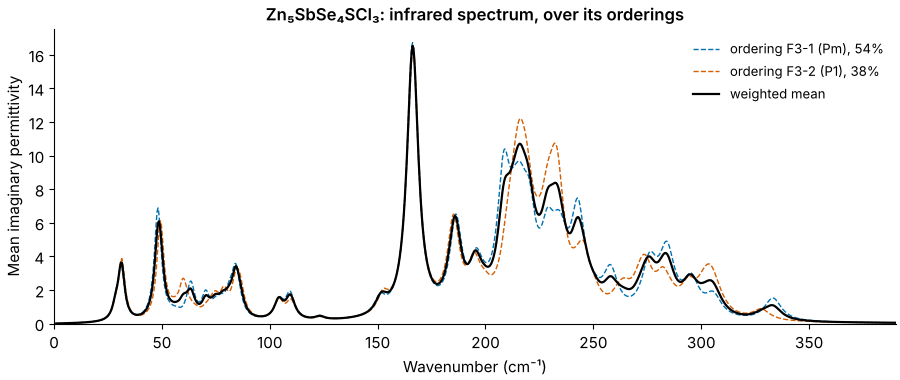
The infrared spectrum of each ordering that was calculated, with the share of the polymorph that it stands for at 300 K, and their mean, weighted by those shares alone. Real disorder would also widen the lines.

## Limits

Widths are assumed. Overtones, combinations, free carriers and the shifts that a powder's grains cause are left out.
